# Polymorphs under pressure: TlAgAs3AuO9, polymorph S32

DFT here is VASP in r²SCAN+rVV10.

The nominal charges in TlAgAs3AuO9 are Tl +1, Ag +1, As +5, Au +1 and O -2.

## The polymorphs of TlAgAs3AuO9 under pressure

Pressure favours the denser polymorph, since its free energy rises at a rate equal to its volume. All are counted from S32, which has the lowest free energy at 300 K among those calculated in DFT, though it need not have the lowest static energy. To first order, one that lies ΔF above it and differs in volume by ΔV overtakes it at P = −ΔF/ΔV, where one GPa times one Å³ is 6.2415 meV. The static energy ΔE gives a second estimate, without vibrations or the orderings' entropy.

No new runs are needed for this. A static energy is that of the polymorph's lowest state, as it was relaxed for the ranking in r²SCAN+rVV10, with no spin–orbit coupling, and a volume is the mean over its states by their shares at 300 K. The free energies are those of the polymorphs' ranking, which adds the learned potential's harmonic vibrations and the orderings' entropy to DFT's energies. A relaxation settles a volume only roughly, so a ΔV within a chosen 0.5%, here 0.065 Å³/atom, is taken to leave the crossing unresolved.

| polymorph | volume (Å³/atom) | ΔV (Å³/atom) | ΔF at 300 K (meV/atom) | static ΔE (meV/atom) | crossing at 300 K (GPa) | static crossing (GPa) |
| --- | --- | --- | --- | --- | --- | --- |
| S32 | 12.941 | 0.000 | 0.00 | 0.00 | — | — |
| S47 | 13.309 | +0.368 | +9.70 | +9.86 | none | none |
| S50 | 13.319 | +0.378 | +9.77 | +10.06 | none | none |
| S49 | 13.326 | +0.385 | +10.00 | +10.12 | none | none |
| S61 | 13.322 | +0.381 | +10.82 | +10.98 | none | none |
| F1 | 14.102 | +1.161 | +11.70 | +11.55 | none | none |
| F2 | 14.188 | +1.247 | +12.57 | +12.42 | none | none |
| F1-8 | 14.151 | +1.210 | +14.59 | +13.95 | none | none |
| S1767 | 15.743 | +2.802 | +77.14 | +102.25 | none | none |

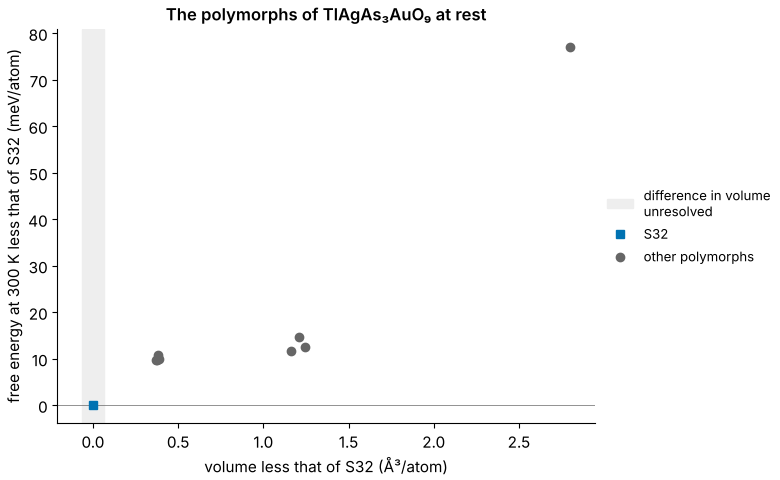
Each polymorph's free energy at 300 K against its static volume, both counted from those of S32. Pressure favours the points to the left.

First order neglects that two polymorphs may compress differently, so it holds only at a pressure that is small beside the bulk modulus. That of S32 is 108.4 GPa, and the order is followed to a fifth of it, 21.7 GPa. No polymorph that is more than 0.5% denser overtakes S32 at 300 K up to 21.7 GPa.

### How far to trust it

The thermal terms are the learned potential's and harmonic, which is poor for a polymorph with soft modes, and nothing here measures their error. The volumes are static ones at rest, so thermal expansion is left out. Only polymorphs that were calculated in DFT are compared, so a denser one that is high at rest would be missed, and so would decomposition into other compounds.
